# The vibrations of Ce2Zn3Te4F6

The nominal charges in Ce2Zn3Te4F6 are Ce +4, Zn +2, Te -2 and F -1. These are the harmonic vibrations of its low states, in a learned interatomic potential.

## S1, at 0.0 meV/atom

Harmonic phonons, in a supercell of 120 atoms: the mean frequency is 5.46 THz and the highest 12.94 THz.
At the few wave vectors tested for instability, no mode lies below 0.3i THz.
The zero-point energy is 33.8 meV/atom. The vibrational free energy is -22.3 meV/atom at 300 K and -330.9 at 900 K, with entropies of 4.10 and 7.29 k per atom.

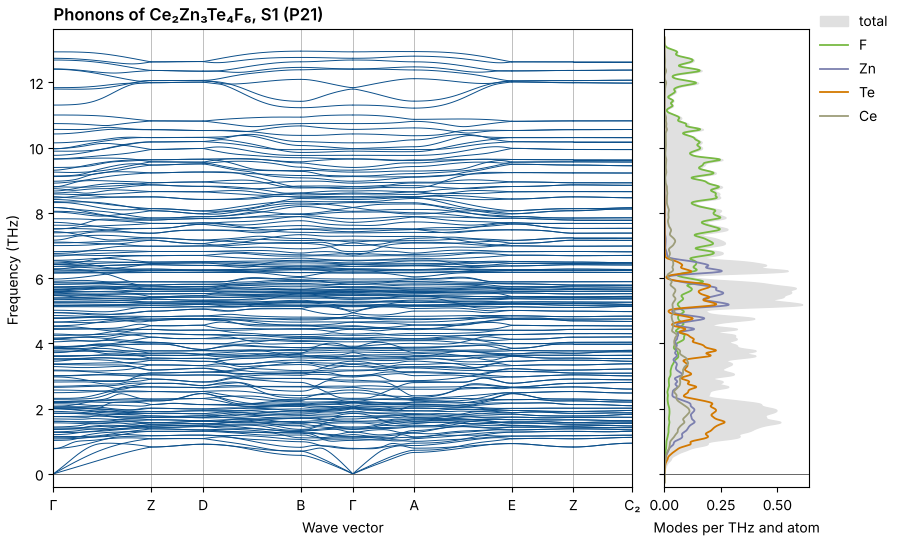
The phonon dispersion of S1, the lowest state, and its density of states by element, from finite displacements in a supercell of 960 atoms in the learned potential, with no splitting of longitudinal and transverse optical modes at Γ. No branch is imaginary. The top tenth of the frequency range, which ends near 13.1 THz, is 95% F by kinetic energy, and the lowest 15% of the modes are 53% Te, 25% Zn and 17% Ce.

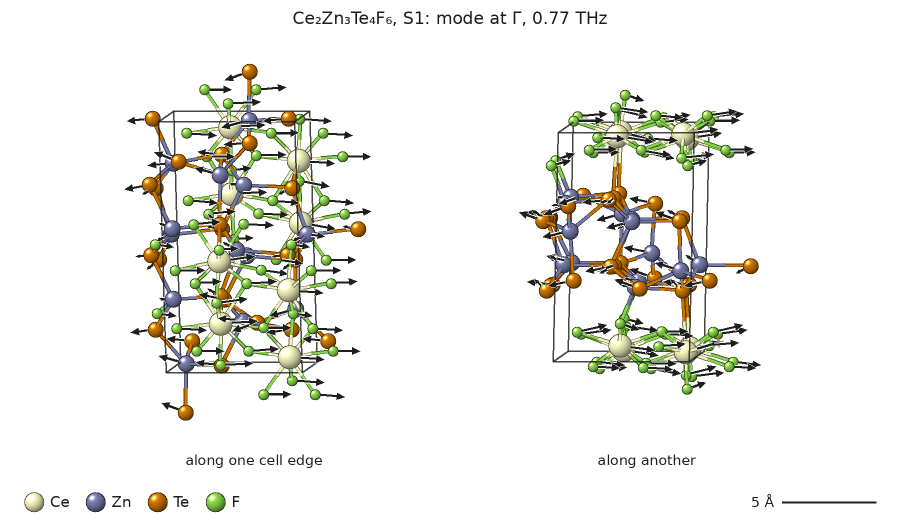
The lowest optical mode at Γ, in S1: 0.77 THz (26 cm⁻¹). By kinetic energy it is 43% Ce, 30% Te, 15% F and 11% Zn. The arrows give the atoms' displacements, much enlarged and seen along two edges of the cell. Those under 15% of the largest are left out.

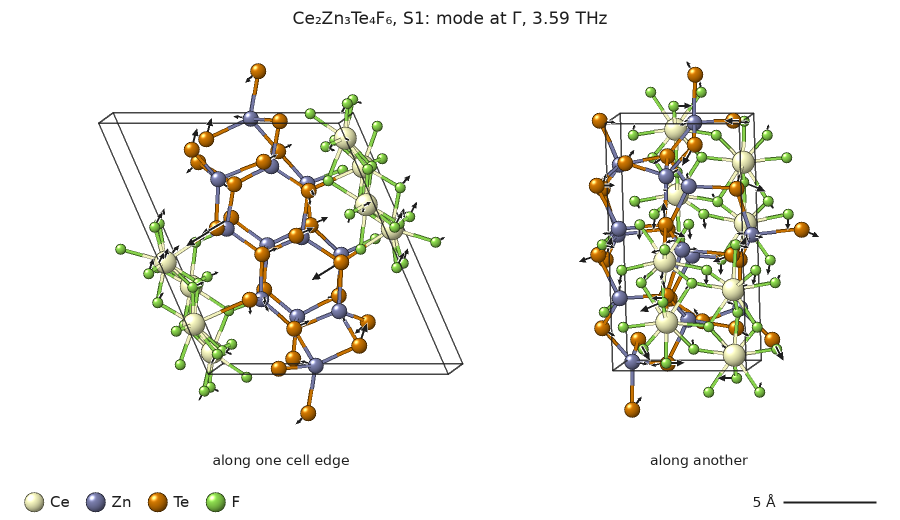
The mode at Γ in which Te carries most of the motion, in S1: 3.59 THz (120 cm⁻¹). By kinetic energy it is 77% Te. The arrows give the atoms' displacements, much enlarged and seen along two edges of the cell. Those under 15% of the largest are left out.

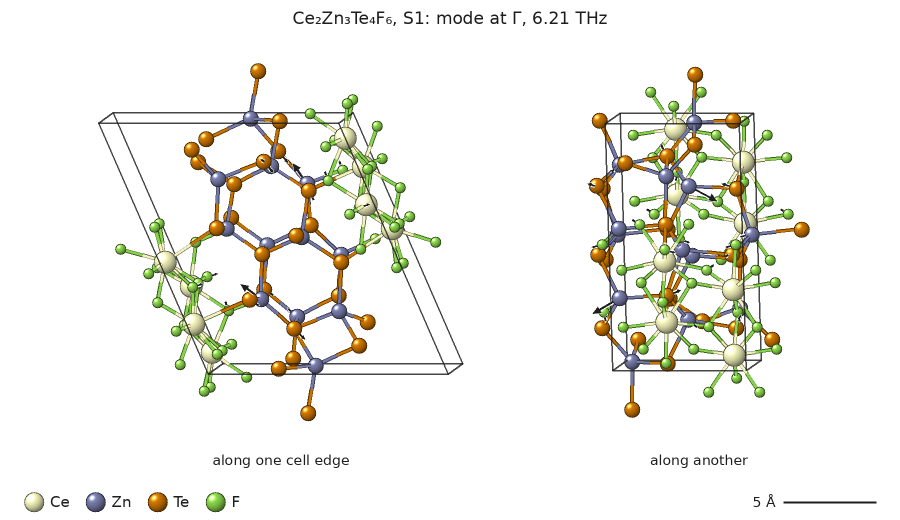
The mode at Γ in which Zn carries most of the motion, in S1: 6.21 THz (207 cm⁻¹). By kinetic energy it is 67% Zn and 26% Te. The arrows give the atoms' displacements, much enlarged and seen along two edges of the cell. Those under 15% of the largest are left out.

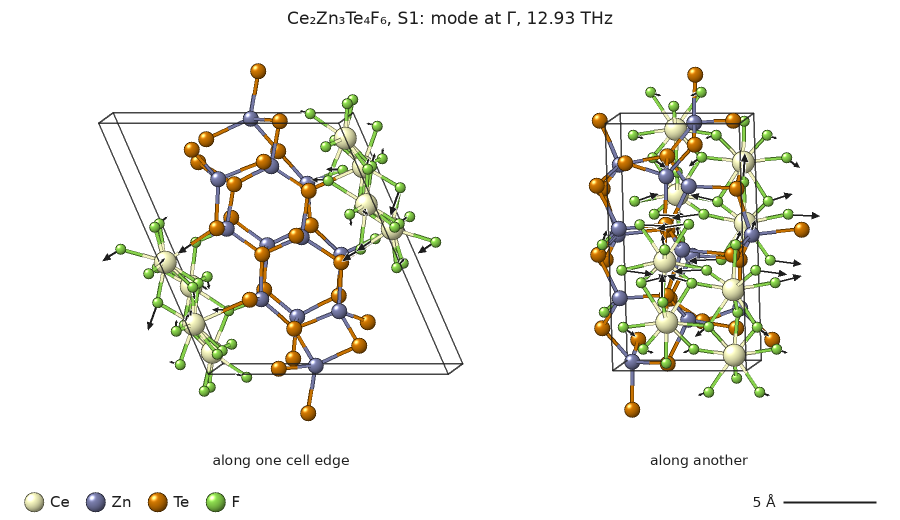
The highest mode at Γ, in S1: 12.93 THz (431 cm⁻¹). By kinetic energy it is 98% F. The arrows give the atoms' displacements, much enlarged and seen along two edges of the cell. Those under 15% of the largest are left out.

## S2, at +6.1 meV/atom

Harmonic phonons, in a supercell of 120 atoms: the mean frequency is 5.46 THz and the highest 13.03 THz.
At the few wave vectors tested for instability, no mode lies below 0.3i THz.
The zero-point energy is 33.9 meV/atom. The vibrational free energy is -22.6 meV/atom at 300 K and -331.9 at 900 K, with entropies of 4.12 and 7.31 k per atom.

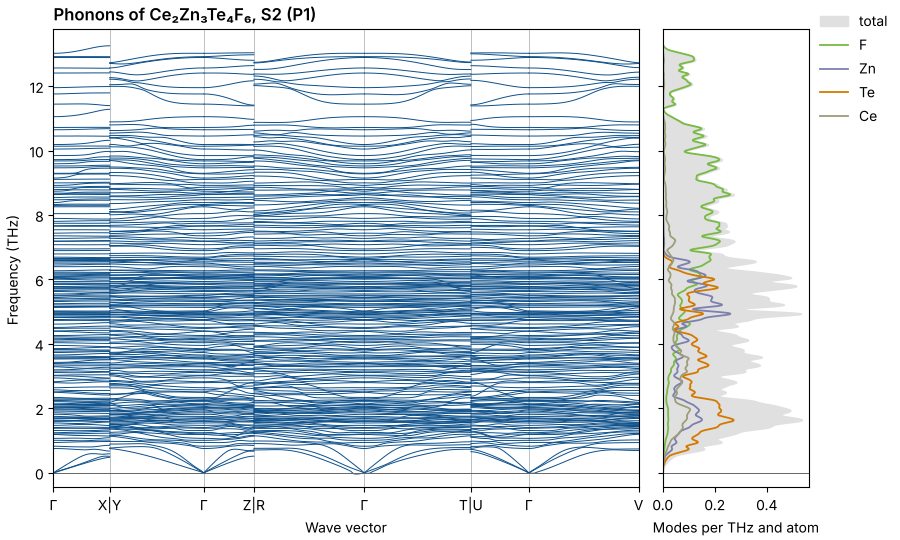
The phonon dispersion of S2, at +6.1 meV/atom, and its density of states by element, from finite displacements in a supercell of 960 atoms in the learned potential, with no splitting of longitudinal and transverse optical modes at Γ. No branch is imaginary by more than 0.1i THz. The top tenth of the frequency range, which ends near 13.2 THz, is 95% F by kinetic energy, and the lowest 15% of the modes are 51% Te, 26% Zn and 18% Ce.

## S3, at +6.8 meV/atom

Harmonic phonons, in a supercell of 120 atoms: the mean frequency is 5.47 THz and the highest 13.00 THz.
At the few wave vectors tested for instability, no mode lies below 0.3i THz.
The zero-point energy is 33.9 meV/atom. The vibrational free energy is -22.6 meV/atom at 300 K and -332.0 at 900 K, with entropies of 4.12 and 7.31 k per atom.

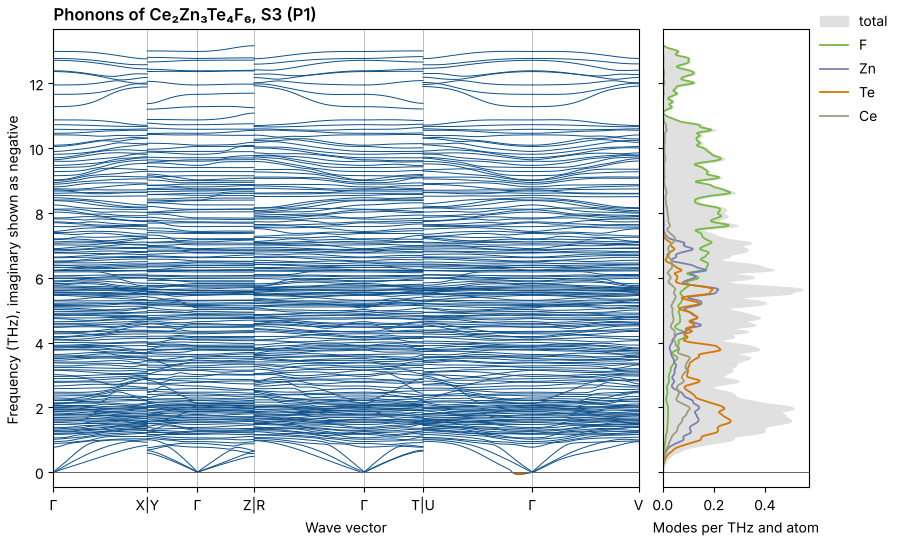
The phonon dispersion of S3, at +6.8 meV/atom, and its density of states by element, from finite displacements in a supercell of 960 atoms in the learned potential, with no splitting of longitudinal and transverse optical modes at Γ. No branch is imaginary by more than 0.1i THz. The top tenth of the frequency range, which ends near 13.2 THz, is 95% F by kinetic energy, and the lowest 15% of the modes are 53% Te, 27% Zn and 16% Ce.
